# Thermoelectric transport: Hg3Bi5Cl28, polymorph S370

The bands are VASP's, in r²SCAN, with a Hubbard U where the polymorph has one.

The nominal charges in Hg3Bi5Cl28 are Hg +1, Bi +5 and Cl -1.

## Thermoelectric transport in Hg3Bi5Cl28 (S370)

The values are those of state S370, which stands for the polymorph. The bands, and any rates of scattering, are those of the calculation of the carriers.

### From the bands alone

The Seebeck coefficient S is the mean entropy that a carrier takes with it, over its charge. It depends on how the time between collisions changes with energy, and not on its size, so with few carriers, all of one kind, the bands nearly settle it. Rigid bands are filled to each doping. Two simple models show how much it hangs on the scattering: one time for all carriers, and a rate in proportion to the density of states, as sound waves give. σ/τ is the conductivity for each second of that one time. A mean S is tr(σS)/tr σ, in which each direction counts by its conductivity, so off-diagonal terms can put it outside the three entries shown. The second model's rate can turn the sign of S, which is that model's doing and no prediction. Where heat excites about as many carriers as the doping gives, electrons and holes cancel in S, which then hangs on the gap and on the ratio of their times.

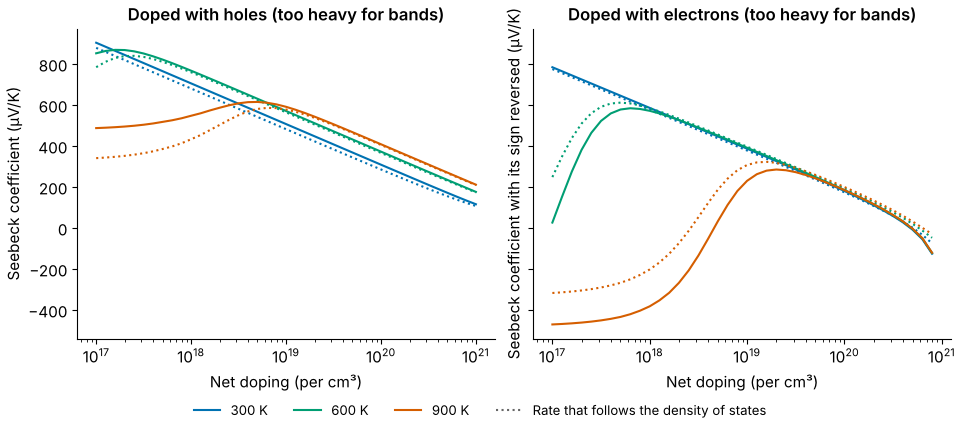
The Seebeck coefficient of Hg3Bi5Cl28 (S370) from its bands alone, for grains side by side. Solid lines give every carrier the same time between collisions, and dotted ones a rate of scattering in proportion to the density of states. Where the carriers are too heavy for bands, the values are only formal.

With holes, which are too heavy for band transport, so that these are formal values, BoltzTraP2's sums give the following, with S in μV/K:

| T (K) | Net doping per cm³ | Fermi level into the band (eV) | S xx | S yy | S zz | Mean S | Mean S in the second model | σ/τ (S/(m s)) |
| --- | --- | --- | --- | --- | --- | --- | --- | --- |
| 300 | 10¹⁷ | −0.232 | +913 | +895 | +906 | +904 | +879 | 9.90×10¹³ |
| 300 | 3×10¹⁷ | −0.204 | +818 | +801 | +812 | +809 | +784 | 2.97×10¹⁴ |
| 300 | 10¹⁸ | −0.173 | +715 | +697 | +708 | +705 | +680 | 9.90×10¹⁴ |
| 300 | 3×10¹⁸ | −0.144 | +620 | +602 | +613 | +611 | +586 | 2.97×10¹⁵ |
| 300 | 10¹⁹ | −0.113 | +516 | +498 | +510 | +507 | +482 | 9.86×10¹⁵ |
| 300 | 3×10¹⁹ | −0.085 | +422 | +404 | +415 | +412 | +388 | 2.94×10¹⁶ |
| 300 | 10²⁰ | −0.053 | +319 | +299 | +312 | +309 | +285 | 9.53×10¹⁶ |
| 300 | 3×10²⁰ | −0.022 | +227 | +202 | +218 | +215 | +195 | 2.66×10¹⁷ |
| 300 | 10²¹ | +0.017 | +133 | +93 | +119 | +116 | +107 | 6.94×10¹⁷ |
| 600 | 10¹⁷ | −0.500 | +907 | +799 | +885 | +852 | +784 | 7.03×10¹³ |
| 600 | 3×10¹⁷ | −0.453 | +876 | +831 | +858 | +854 | +836 | 1.68×10¹⁴ |
| 600 | 10¹⁸ | −0.392 | +783 | +751 | +767 | +767 | +760 | 5.41×10¹⁴ |
| 600 | 3×10¹⁸ | −0.335 | +690 | +658 | +673 | +674 | +667 | 1.62×10¹⁵ |
| 600 | 10¹⁹ | −0.273 | +586 | +555 | +569 | +571 | +564 | 5.38×10¹⁵ |
| 600 | 3×10¹⁹ | −0.216 | +491 | +460 | +475 | +476 | +470 | 1.61×10¹⁶ |
| 600 | 10²⁰ | −0.153 | +388 | +356 | +371 | +372 | +366 | 5.30×10¹⁶ |
| 600 | 3×10²⁰ | −0.094 | +294 | +262 | +276 | +278 | +273 | 1.54×10¹⁷ |
| 600 | 10²¹ | −0.024 | +193 | +159 | +173 | +176 | +173 | 4.57×10¹⁷ |
| 900 | 10¹⁷ | −0.568 | +620 | +396 | +573 | +487 | +341 | 9.98×10¹⁴ |
| 900 | 3×10¹⁷ | −0.564 | +628 | +414 | +581 | +502 | +363 | 1.03×10¹⁵ |
| 900 | 10¹⁸ | −0.550 | +651 | +472 | +605 | +547 | +433 | 1.16×10¹⁵ |
| 900 | 3×10¹⁸ | −0.516 | +669 | +561 | +629 | +606 | +545 | 1.66×10¹⁵ |
| 900 | 10¹⁹ | −0.442 | +624 | +576 | +592 | +591 | +578 | 4.07×10¹⁵ |
| 900 | 3×10¹⁹ | −0.359 | +538 | +501 | +507 | +510 | +506 | 1.17×10¹⁶ |
| 900 | 10²⁰ | −0.265 | +435 | +400 | +405 | +408 | +405 | 3.84×10¹⁶ |
| 900 | 3×10²⁰ | −0.178 | +342 | +306 | +310 | +314 | +311 | 1.13×10¹⁷ |
| 900 | 10²¹ | −0.076 | +241 | +204 | +207 | +211 | +209 | 3.49×10¹⁷ |

With four different tenths of the k-points left out of the fit, the mean S at 300 K and 10¹⁹ holes per cm³ is +506.9, +506.2, +506.6 and +506.4.

With electrons, which are too heavy for band transport, so that these are formal values, BoltzTraP2's sums give the following, with S in μV/K:

| T (K) | Net doping per cm³ | Fermi level into the band (eV) | S xx | S yy | S zz | Mean S | Mean S in the second model | σ/τ (S/(m s)) |
| --- | --- | --- | --- | --- | --- | --- | --- | --- |
| 300 | 10¹⁷ | −0.220 | −781 | −785 | −779 | −784 | −775 | 3.23×10¹³ |
| 300 | 3×10¹⁷ | −0.191 | −686 | −690 | −685 | −690 | −681 | 9.67×10¹³ |
| 300 | 10¹⁸ | −0.160 | −582 | −587 | −581 | −586 | −577 | 3.22×10¹⁴ |
| 300 | 3×10¹⁸ | −0.132 | −487 | −492 | −486 | −491 | −482 | 9.64×10¹⁴ |
| 300 | 10¹⁹ | −0.100 | −383 | −387 | −382 | −387 | −378 | 3.19×10¹⁵ |
| 300 | 3×10¹⁹ | −0.071 | −287 | −291 | −285 | −290 | −282 | 9.32×10¹⁵ |
| 300 | 10²⁰ | −0.038 | −177 | −181 | −175 | −180 | −174 | 2.84×10¹⁶ |
| 300 | 3×10²⁰ | −0.003 | −61 | −65 | −60 | −65 | −65 | 6.36×10¹⁶ |
| 600 | 10¹⁷ | −0.446 | +246 | −95 | +321 | −26 | −248 | 3.20×10¹³ |
| 600 | 3×10¹⁷ | −0.399 | −384 | −500 | −295 | −511 | −586 | 5.31×10¹³ |
| 600 | 10¹⁸ | −0.338 | −554 | −569 | −539 | −572 | −584 | 1.57×10¹⁴ |
| 600 | 3×10¹⁸ | −0.281 | −490 | −494 | −488 | −494 | −500 | 4.65×10¹⁴ |
| 600 | 10¹⁹ | −0.219 | −389 | −392 | −388 | −391 | −397 | 1.53×10¹⁵ |
| 600 | 3×10¹⁹ | −0.161 | −293 | −295 | −293 | −295 | −301 | 4.50×10¹⁵ |
| 600 | 10²⁰ | −0.094 | −183 | −185 | −182 | −185 | −192 | 1.38×10¹⁶ |
| 600 | 3×10²⁰ | −0.024 | −67 | −69 | −66 | −69 | −82 | 3.16×10¹⁶ |
| 900 | 10¹⁷ | −0.460 | +611 | +377 | +564 | +471 | +317 | 9.69×10¹⁴ |
| 900 | 3×10¹⁷ | −0.457 | +600 | +356 | +554 | +452 | +292 | 9.43×10¹⁴ |
| 900 | 10¹⁸ | −0.443 | +556 | +281 | +515 | +382 | +202 | 8.69×10¹⁴ |
| 900 | 3×10¹⁸ | −0.409 | +376 | +71 | +367 | +152 | −37 | 7.97×10¹⁴ |
| 900 | 10¹⁹ | −0.334 | −100 | −231 | −52 | −230 | −307 | 1.20×10¹⁵ |
| 900 | 3×10¹⁹ | −0.250 | −252 | −273 | −239 | −275 | −297 | 3.03×10¹⁵ |
| 900 | 10²⁰ | −0.151 | −181 | −184 | −179 | −184 | −200 | 9.14×10¹⁵ |
| 900 | 3×10²⁰ | −0.046 | −68 | −70 | −68 | −70 | −92 | 2.10×10¹⁶ |

With four different tenths of the k-points left out of the fit, the mean S at 300 K and 10¹⁹ electrons per cm³ is −386.6, −386.5, −386.5 and −386.7.

### Limits

The error bar on a Seebeck coefficient from the bands alone is its largest change when a tenth of the k-points is left out of the fit. That covers the sampling alone, and not the functional or the model. No Hubbard term is added. No atom of the relaxed cell has over 0.4 μB. This run started from those small moments, and the cell ended with 1.0 μB. That state is kept at every temperature. That parts the two spins' edges by 6 meV for holes and over 1.2 eV for electrons. Once heat disorders the moments both spins would count alike, which can double a band's effective density of states and add up to (k/e) ln 2 to the size of its Seebeck coefficient. Any open shell's filling is the one in which the run settled, and wasn't compared with others. No power factor is given. Moments that heat has disordered would scatter the carriers and change their bands, which this calculation leaves out. The holes are so heavy that they may hop, and the Seebeck coefficient of a band then doesn't apply. The electrons are so heavy that they may hop, and the Seebeck coefficient of a band then doesn't apply. The bands are taken as rigid, and as they are at 0 K. Whether the crystal can be doped so far, or survives these temperatures, isn't decided here.
